# The vibrations under pressure: BaSrHgPbO4, polymorph F1

The nominal charges in BaSrHgPbO4 are Ba +2, Sr +2, Hg +2, Pb +2 and O -2.

The state of this polymorph that was run is F1-1.

The modes are from r²SCAN+rVV10, in our DFT code.

Pressure shortens bonds and usually raises their frequencies, and a mode that falls instead may point to a coming distortion. The elastic constants and the atoms' shifts under strain, from strained cells, gave the cell and the atoms for a small pressure of each sign. Each of those cells then had its force constants calculated as the relaxed one had, by displacements of 0.015 Å in r²SCAN+rVV10, in our DFT code.

## The squeezed cell

Its vectors, as rows in Å, are:

```
 0.0000   3.7975   0.0000
-2.1943   0.0000   5.8262
 6.8463  -1.8988   0.0381
```

It returned this stress in GPa, positive in tension:

```
-0.5026   0.0000   0.0024
 0.0000  -0.5124   0.0000
 0.0024   0.0000  -0.4997
```

So its pressure is +0.5076 GPa from the relaxed cell's -0.0028, at a volume -1.20% from it. The largest force left on an atom is 5.7 meV/Å. Its displaced cells returned these forces in eV/Å, with the shifts in Å:

```
at rest
O1 0.00131 -0.00001 0.00011
O2 -0.00068 0.00001 -0.00269
O3 -0.00070 0.00000 0.00067
O4 0.00187 0.00000 -0.00163
Sr1 -0.00009 0.00000 -0.00134
Ba1 -0.00023 0.00000 0.00087
Hg1 -0.00297 0.00000 0.00486
Pb1 0.00151 0.00000 -0.00086

O1 moved by 0.01445 -0.00401 0.00008
O1 -0.06391 0.01625 -0.03284
O2 0.00380 0.00151 -0.00720
O3 -0.01020 -0.00030 -0.00379
O4 0.01896 -0.00172 0.00489
Sr1 0.02595 -0.01000 -0.01189
Ba1 0.00819 -0.00059 0.00517
Hg1 0.02183 -0.00549 0.04010
Pb1 -0.00461 0.00034 0.00555

O1 moved by -0.01445 0.00401 -0.00008
O1 0.06689 -0.01535 0.03546
O2 -0.00516 -0.00153 0.00193
O3 0.00887 0.00031 0.00520
O4 -0.01535 0.00175 -0.00812
Sr1 -0.02539 0.00901 0.00845
Ba1 -0.00903 0.00054 -0.00403
Hg1 -0.02834 0.00564 -0.03152
Pb1 0.00752 -0.00037 -0.00737

O1 moved by -0.00529 0.00000 0.01404
O1 -0.00875 0.00000 -0.27147
O2 -0.00453 0.00001 0.01249
O3 0.00055 0.00000 0.02181
O4 -0.00021 0.00000 -0.00283
Sr1 -0.00851 0.00000 0.01158
Ba1 -0.00552 0.00000 0.00325
Hg1 0.02353 0.00000 0.23581
Pb1 0.00344 0.00000 -0.01064

O1 moved by 0.00529 0.00000 -0.01404
O1 0.00693 -0.00001 0.25678
O2 0.00351 0.00001 -0.01731
O3 -0.00202 0.00000 -0.02062
O4 0.00396 0.00000 -0.00046
Sr1 0.00933 0.00000 -0.01470
Ba1 0.00475 0.00000 -0.00173
Hg1 -0.02600 0.00000 -0.21096
Pb1 -0.00047 0.00000 0.00900

O2 moved by 0.01445 -0.00401 0.00008
O1 0.00580 0.00153 -0.00229
O2 -0.07007 0.01303 -0.03326
O3 0.02126 -0.00146 0.00218
O4 -0.00259 -0.00032 -0.00880
Sr1 0.01289 -0.00412 -0.00602
Ba1 0.00267 -0.00211 0.00459
Hg1 0.02805 -0.00633 0.04516
Pb1 0.00200 -0.00021 -0.00157

O2 moved by -0.01445 0.00401 -0.00008
O1 -0.00314 -0.00152 0.00246
O2 0.06757 -0.01306 0.02654
O3 -0.02253 0.00144 -0.00091
O4 0.00628 0.00029 0.00550
Sr1 -0.01362 0.00470 0.00387
Ba1 -0.00218 0.00172 -0.00281
Hg1 -0.03338 0.00621 -0.03457
Pb1 0.00102 0.00020 -0.00009

O2 moved by -0.00529 0.00000 0.01404
O1 -0.00502 0.00000 0.01394
O2 -0.00097 0.00001 -0.22797
O3 -0.00621 0.00000 0.00549
O4 -0.00156 0.00000 0.00960
Sr1 0.00019 0.00000 0.00492
Ba1 -0.00572 0.00000 0.00214
Hg1 0.02053 0.00000 0.20099
Pb1 -0.00123 0.00000 -0.00913

O2 moved by 0.00529 0.00000 -0.01404
O1 0.00727 0.00000 -0.01426
O2 0.00433 0.00001 0.23584
O3 0.00471 0.00000 -0.00397
O4 0.00535 0.00000 -0.01273
Sr1 -0.00121 0.00000 -0.00705
Ba1 0.00547 0.00000 -0.00032
Hg1 -0.03012 0.00000 -0.20471
Pb1 0.00420 0.00000 0.00720

O3 moved by 0.01445 -0.00401 0.00008
O1 -0.00828 -0.00032 -0.00210
O2 0.02126 -0.00144 0.00001
O3 -0.08185 0.01609 -0.03294
O4 0.01038 -0.00223 0.02215
Sr1 0.01813 -0.00057 0.01337
Ba1 0.03340 -0.00850 -0.01351
Hg1 -0.00864 -0.00024 0.00651
Pb1 0.01561 -0.00279 0.00653

O3 moved by -0.01445 0.00401 -0.00008
O1 0.01082 0.00030 0.00221
O2 -0.02253 0.00146 -0.00529
O3 0.08043 -0.01722 0.03146
O4 -0.00641 0.00235 -0.02550
Sr1 -0.01743 0.00067 -0.01477
Ba1 -0.03517 0.00949 0.01617
Hg1 0.00269 0.00026 0.00335
Pb1 -0.01240 0.00269 -0.00763

O3 moved by -0.00529 0.00000 0.01404
O1 0.00034 -0.00001 0.02051
O2 -0.00728 0.00001 0.00159
O3 -0.00031 0.00000 -0.18132
O4 0.01996 0.00000 -0.00506
Sr1 0.00127 0.00000 0.00301
Ba1 -0.01242 0.00000 0.01410
Hg1 -0.00289 0.00000 0.00588
Pb1 0.00133 0.00000 0.14130

O3 moved by 0.00529 0.00000 -0.01404
O1 0.00233 -0.00001 -0.02022
O2 0.00579 0.00001 -0.00707
O3 0.00088 0.00000 0.19244
O4 -0.01631 0.00000 0.00206
Sr1 -0.00088 0.00000 -0.00524
Ba1 0.01103 0.00000 -0.01202
Hg1 -0.00296 0.00000 0.00377
Pb1 0.00014 0.00000 -0.15374

O4 moved by 0.01445 -0.00401 0.00008
O1 0.01840 -0.00174 0.00433
O2 -0.00510 -0.00029 -0.00779
O3 0.00766 -0.00233 0.02245
O4 -0.09521 0.01545 -0.01739
Sr1 0.00303 -0.00062 0.00461
Ba1 0.00808 -0.00073 0.00754
Hg1 -0.01041 0.00048 0.00534
Pb1 0.07355 -0.01022 -0.01909

O4 moved by -0.01445 0.00401 -0.00008
O1 -0.01594 0.00173 -0.00429
O2 0.00380 0.00032 0.00255
O3 -0.00914 0.00226 -0.02119
O4 0.09743 -0.01353 0.01528
Sr1 -0.00354 0.00055 -0.00802
Ba1 -0.00859 0.00074 -0.00574
Hg1 0.00443 -0.00049 0.00432
Pb1 -0.06844 0.00843 0.01708

O4 moved by -0.00529 0.00000 0.01404
O1 0.00136 -0.00001 -0.00023
O2 -0.00611 0.00001 0.00774
O3 0.01946 0.00000 -0.00222
O4 0.02185 0.00000 -0.06744
Sr1 0.00465 0.00000 0.00958
Ba1 -0.00225 0.00000 0.00438
Hg1 0.00168 0.00000 0.00926
Pb1 -0.04065 0.00000 0.03894

O4 moved by 0.00529 0.00000 -0.01404
O1 0.00128 0.00000 0.00054
O2 0.00464 0.00001 -0.01315
O3 -0.02070 0.00000 0.00344
O4 -0.01758 0.00000 0.06260
Sr1 -0.00538 0.00000 -0.01290
Ba1 0.00152 0.00000 -0.00105
Hg1 -0.00761 0.00000 0.00062
Pb1 0.04385 0.00000 -0.04009

Sr1 moved by 0.01445 -0.00401 0.00008
O1 0.02646 -0.00897 0.00102
O2 0.01286 -0.00473 0.00274
O3 0.01659 -0.00066 0.00781
O4 0.00538 -0.00057 0.00522
Sr1 -0.11702 0.01788 -0.01488
Ba1 0.04473 -0.00076 0.00608
Hg1 -0.00918 -0.00156 -0.02486
Pb1 0.02020 -0.00064 0.01686

Sr1 moved by -0.01445 0.00401 -0.00008
O1 -0.02477 0.01004 -0.00005
O2 -0.01353 0.00410 -0.00870
O3 -0.01903 0.00058 -0.00788
O4 -0.00119 0.00060 -0.00772
Sr1 0.11779 -0.01837 0.01287
Ba1 -0.04531 0.00088 -0.00463
Hg1 0.00325 0.00158 0.03455
Pb1 -0.01718 0.00059 -0.01845

Sr1 moved by -0.00529 0.00000 0.01404
O1 -0.01847 -0.00001 0.00956
O2 -0.00998 0.00001 -0.00086
O3 0.00618 0.00000 0.00688
O4 0.00701 0.00000 0.00987
Sr1 0.02990 0.00000 -0.09478
Ba1 -0.01318 0.00000 -0.00348
Hg1 -0.01046 0.00000 0.05952
Pb1 0.00903 0.00000 0.01329

Sr1 moved by 0.00529 0.00000 -0.01404
O1 0.02017 -0.00001 -0.00889
O2 0.00933 0.00001 -0.00502
O3 -0.00806 0.00000 -0.00592
O4 -0.00274 0.00000 -0.01250
Sr1 -0.03008 0.00000 0.09178
Ba1 0.01302 0.00000 0.00537
Hg1 0.00448 0.00000 -0.04973
Pb1 -0.00612 0.00000 -0.01508

Ba1 moved by 0.01445 -0.00401 0.00008
O1 0.01027 -0.00055 -0.00149
O2 0.00132 -0.00172 -0.00749
O3 0.03427 -0.00953 0.00114
O4 0.01018 -0.00072 -0.00048
Sr1 0.04497 -0.00087 0.00227
Ba1 -0.11048 0.01833 0.01151
Hg1 0.01277 -0.00089 0.03239
Pb1 -0.00329 -0.00406 -0.03784

Ba1 moved by -0.01445 0.00401 -0.00008
O1 -0.00703 0.00059 0.00253
O2 -0.00363 0.00212 0.00217
O3 -0.03412 0.00846 -0.00061
O4 -0.00655 0.00075 -0.00293
Sr1 -0.04509 0.00076 -0.00461
Ba1 0.10900 -0.01766 -0.00959
Hg1 -0.01876 0.00097 -0.02294
Pb1 0.00620 0.00403 0.03598

Ba1 moved by -0.00529 0.00000 0.01404
O1 0.00269 -0.00001 0.00520
O2 0.00197 0.00001 0.00173
O3 -0.02723 0.00000 0.00786
O4 0.00533 0.00000 0.00215
Sr1 -0.01147 0.00000 -0.00520
Ba1 0.04999 0.00000 -0.08589
Hg1 0.00246 0.00000 0.00778
Pb1 -0.02373 0.00000 0.06637

Ba1 moved by 0.00529 0.00000 -0.01404
O1 0.00011 -0.00001 -0.00463
O2 -0.00340 0.00001 -0.00697
O3 0.02675 0.00000 -0.00676
O4 -0.00142 0.00000 -0.00725
Sr1 0.01102 0.00000 0.00226
Ba1 -0.05174 0.00000 0.08894
Hg1 -0.00831 0.00000 0.00221
Pb1 0.02702 0.00000 -0.06779

Hg1 moved by 0.01445 -0.00401 0.00008
O1 0.02669 -0.00567 0.03631
O2 0.02980 -0.00618 0.03618
O3 -0.00635 -0.00025 -0.00143
O4 -0.00552 0.00049 0.00041
Sr1 -0.00643 -0.00157 -0.01110
Ba1 0.01566 -0.00096 0.01252
Hg1 -0.07341 0.01490 -0.07692
Pb1 0.01957 -0.00076 0.00403

Hg1 moved by -0.01445 0.00401 -0.00008
O1 -0.02346 0.00546 -0.03601
O2 -0.03163 0.00636 -0.04131
O3 0.00493 0.00025 0.00273
O4 0.00933 -0.00048 -0.00361
Sr1 0.00623 0.00157 0.00843
Ba1 -0.01605 0.00089 -0.01056
Hg1 0.06726 -0.01485 0.08625
Pb1 -0.01659 0.00080 -0.00592

Hg1 moved by -0.00529 0.00000 0.01404
O1 0.02377 -0.00001 0.21559
O2 0.02777 0.00001 0.20746
O3 0.00290 0.00000 0.00313
O4 0.00511 0.00000 0.00210
Sr1 -0.02692 0.00000 0.04596
Ba1 0.02081 0.00000 0.00952
Hg1 -0.05411 0.00000 -0.47421
Pb1 0.00068 0.00000 -0.00954

Hg1 moved by 0.00529 0.00000 -0.01404
O1 -0.02510 -0.00001 -0.23092
O2 -0.02506 0.00001 -0.19905
O3 -0.00428 0.00000 -0.00165
O4 -0.00126 0.00000 -0.00544
Sr1 0.02676 0.00000 -0.04870
Ba1 -0.02129 0.00000 -0.00784
Hg1 0.04781 0.00000 0.48586
Pb1 0.00242 0.00000 0.00774

Pb1 moved by 0.01445 -0.00401 0.00008
O1 -0.00473 0.00035 -0.00023
O2 -0.00020 -0.00020 -0.00542
O3 0.01330 -0.00270 0.00703
O4 0.07184 -0.00837 -0.01796
Sr1 0.01862 -0.00059 0.01350
Ba1 -0.00495 -0.00402 -0.02674
Hg1 0.01521 -0.00080 0.01086
Pb1 -0.10907 0.01634 0.01897

Pb1 moved by -0.01445 0.00401 -0.00008
O1 0.00732 -0.00037 0.00039
O2 -0.00121 0.00021 -0.00012
O3 -0.01471 0.00278 -0.00636
O4 -0.07013 0.01028 0.01513
Sr1 -0.01880 0.00064 -0.01636
Ba1 0.00464 0.00406 0.02836
Hg1 -0.02094 0.00075 -0.00086
Pb1 0.11384 -0.01835 -0.02019

Pb1 moved by -0.00529 0.00000 0.01404
O1 0.00973 0.00000 -0.00732
O2 -0.00146 0.00001 -0.01006
O3 0.00103 0.00000 0.15401
O4 -0.04194 0.00000 0.03722
Sr1 0.01023 0.00000 0.01398
Ba1 -0.03474 0.00000 0.06444
Hg1 -0.00472 0.00000 -0.00417
Pb1 0.06188 0.00000 -0.24812

Pb1 moved by 0.00529 0.00000 -0.01404
O1 -0.00733 -0.00001 0.00737
O2 0.00026 0.00001 0.00487
O3 -0.00090 0.00000 -0.14131
O4 0.04554 0.00000 -0.04067
Sr1 -0.01020 0.00000 -0.01638
Ba1 0.03419 0.00000 -0.06287
Hg1 -0.00125 0.00000 0.01376
Pb1 -0.06029 0.00000 0.23522
```

## The stretched cell

Its vectors, as rows in Å, are:

```
 0.0000   3.8153   0.0000
-2.2869   0.0000   5.8744
 6.9495  -1.9076  -0.0316
```

It returned this stress in GPa, positive in tension:

```
0.4883  0.0000  0.0015
0.0000  0.4781  0.0000
0.0015  0.0000  0.4902
```

So its pressure is -0.4827 GPa from the relaxed cell's -0.0028, at a volume +1.20% from it. The largest force left on an atom is 5.7 meV/Å. Its displaced cells returned these forces in eV/Å, with the shifts in Å:

```
at rest
O1 0.00097 -0.00001 -0.00004
O2 -0.00056 0.00000 -0.00253
O3 -0.00058 -0.00001 0.00082
O4 0.00186 0.00000 -0.00183
Sr1 -0.00024 0.00000 -0.00128
Ba1 -0.00009 0.00000 0.00097
Hg1 -0.00299 0.00000 0.00482
Pb1 0.00163 0.00000 -0.00094

O1 moved by 0.01446 -0.00397 -0.00007
O1 -0.06161 0.01581 -0.02569
O2 0.00319 0.00160 -0.00745
O3 -0.01008 -0.00039 -0.00218
O4 0.01741 -0.00147 0.00525
Sr1 0.02560 -0.00956 -0.01122
Ba1 0.00911 -0.00066 0.00443
Hg1 0.02100 -0.00554 0.03278
Pb1 -0.00461 0.00019 0.00406

O1 moved by -0.01446 0.00397 0.00007
O1 0.06387 -0.01491 0.02826
O2 -0.00433 -0.00162 0.00247
O3 0.00899 0.00039 0.00389
O4 -0.01378 0.00148 -0.00888
Sr1 -0.02537 0.00860 0.00790
Ba1 -0.00970 0.00061 -0.00310
Hg1 -0.02747 0.00567 -0.02451
Pb1 0.00779 -0.00022 -0.00604

O1 moved by -0.00544 0.00000 0.01398
O1 -0.00484 -0.00001 -0.27448
O2 -0.00412 0.00000 0.01346
O3 0.00231 -0.00001 0.02208
O4 0.00024 0.00000 -0.00360
Sr1 -0.00796 0.00000 0.01174
Ba1 -0.00693 0.00000 0.00326
Hg1 0.01759 0.00000 0.23884
Pb1 0.00371 0.00000 -0.01130

O1 moved by 0.00544 0.00000 -0.01398
O1 0.00263 0.00000 0.25911
O2 0.00333 0.00000 -0.01793
O3 -0.00355 -0.00001 -0.02056
O4 0.00349 0.00000 -0.00009
Sr1 0.00851 0.00000 -0.01480
Ba1 0.00649 0.00000 -0.00152
Hg1 -0.02043 0.00000 -0.21371
Pb1 -0.00048 0.00000 0.00949

O2 moved by 0.01446 -0.00397 -0.00007
O1 0.00476 0.00162 -0.00251
O2 -0.06361 0.01152 -0.02704
O3 0.02052 -0.00132 0.00144
O4 -0.00249 -0.00027 -0.00874
Sr1 0.01104 -0.00336 -0.00433
Ba1 0.00045 -0.00159 0.00459
Hg1 0.02686 -0.00641 0.03798
Pb1 0.00246 -0.00020 -0.00141

O2 moved by -0.01446 0.00397 0.00007
O1 -0.00278 -0.00161 0.00242
O2 0.06147 -0.01158 0.02045
O3 -0.02157 0.00129 0.00014
O4 0.00617 0.00025 0.00504
Sr1 -0.01205 0.00388 0.00225
Ba1 0.00023 0.00126 -0.00263
Hg1 -0.03227 0.00630 -0.02727
Pb1 0.00080 0.00019 -0.00040

O2 moved by -0.00544 0.00000 0.01398
O1 -0.00534 -0.00001 0.01444
O2 0.00108 0.00001 -0.22705
O3 -0.00699 0.00000 0.00584
O4 -0.00148 0.00000 0.00874
Sr1 0.00220 0.00000 0.00352
Ba1 -0.00524 0.00000 0.00237
Hg1 0.01635 0.00000 0.20077
Pb1 -0.00058 0.00000 -0.00865

O2 moved by 0.00544 0.00000 -0.01398
O1 0.00694 -0.00001 -0.01507
O2 0.00215 0.00000 0.23553
O3 0.00572 -0.00001 -0.00404
O4 0.00526 0.00000 -0.01228
Sr1 -0.00348 0.00000 -0.00554
Ba1 0.00529 0.00000 -0.00037
Hg1 -0.02568 0.00000 -0.20480
Pb1 0.00379 0.00000 0.00657

O3 moved by 0.01446 -0.00397 -0.00007
O1 -0.00859 -0.00040 -0.00086
O2 0.02053 -0.00130 -0.00090
O3 -0.08200 0.01633 -0.02719
O4 0.00859 -0.00230 0.02231
Sr1 0.01938 -0.00066 0.01218
Ba1 0.03463 -0.00861 -0.01399
Hg1 -0.00792 -0.00030 0.00576
Pb1 0.01537 -0.00277 0.00266

O3 moved by -0.01446 0.00397 0.00007
O1 0.01046 0.00038 0.00069
O2 -0.02157 0.00131 -0.00408
O3 0.08073 -0.01747 0.02583
O4 -0.00461 0.00242 -0.02603
Sr1 -0.01886 0.00077 -0.01346
Ba1 -0.03610 0.00960 0.01683
Hg1 0.00192 0.00031 0.00400
Pb1 -0.01198 0.00267 -0.00381

O3 moved by -0.00544 0.00000 0.01398
O1 0.00176 -0.00001 0.02046
O2 -0.00789 0.00000 0.00202
O3 0.00450 0.00000 -0.18371
O4 0.02001 0.00000 -0.00542
Sr1 -0.00064 0.00000 0.00165
Ba1 -0.01334 0.00000 0.01498
Hg1 -0.00275 0.00000 0.00520
Pb1 -0.00166 0.00000 0.14480

O3 moved by 0.00544 0.00000 -0.01398
O1 0.00026 -0.00001 -0.02048
O2 0.00664 0.00000 -0.00716
O3 -0.00370 0.00000 0.19555
O4 -0.01638 0.00000 0.00202
Sr1 0.00063 0.00000 -0.00389
Ba1 0.01218 0.00000 -0.01270
Hg1 -0.00318 0.00000 0.00437
Pb1 0.00355 0.00000 -0.15773

O4 moved by 0.01446 -0.00397 -0.00007
O1 0.01649 -0.00148 0.00427
O2 -0.00486 -0.00025 -0.00768
O3 0.00597 -0.00240 0.02219
O4 -0.09407 0.01507 -0.01654
Sr1 0.00220 -0.00069 0.00323
Ba1 0.00807 -0.00072 0.00718
Hg1 -0.00978 0.00047 0.00585
Pb1 0.07598 -0.01001 -0.01851

O4 moved by -0.01446 0.00397 0.00007
O1 -0.01468 0.00147 -0.00452
O2 0.00379 0.00026 0.00277
O3 -0.00720 0.00232 -0.02063
O4 0.09633 -0.01317 0.01388
Sr1 -0.00297 0.00064 -0.00646
Ba1 -0.00831 0.00073 -0.00518
Hg1 0.00375 -0.00048 0.00372
Pb1 -0.07070 0.00822 0.01641

O4 moved by -0.00544 0.00000 0.01398
O1 0.00195 -0.00001 -0.00076
O2 -0.00559 0.00000 0.00734
O3 0.02036 -0.00001 -0.00192
O4 0.02298 0.00000 -0.06256
Sr1 0.00277 0.00000 0.00921
Ba1 -0.00194 0.00000 0.00141
Hg1 0.00147 0.00000 0.00867
Pb1 -0.04200 0.00000 0.03860

O4 moved by 0.00544 0.00000 -0.01398
O1 0.00003 -0.00001 0.00074
O2 0.00437 0.00000 -0.01243
O3 -0.02136 0.00000 0.00345
O4 -0.01869 0.00000 0.05747
Sr1 -0.00376 0.00000 -0.01239
Ba1 0.00146 0.00000 0.00193
Hg1 -0.00744 0.00000 0.00111
Pb1 0.04537 0.00000 -0.03988

Sr1 moved by 0.01446 -0.00397 -0.00007
O1 0.02604 -0.00857 0.00167
O2 0.01137 -0.00390 0.00464
O3 0.01794 -0.00076 0.00689
O4 0.00465 -0.00065 0.00285
Sr1 -0.11372 0.01660 -0.01392
Ba1 0.04341 -0.00072 0.00569
Hg1 -0.00814 -0.00139 -0.02552
Pb1 0.01846 -0.00063 0.01769

Sr1 moved by -0.01446 0.00397 0.00007
O1 -0.02503 0.00959 -0.00103
O2 -0.01182 0.00334 -0.01022
O3 -0.02025 0.00067 -0.00666
O4 -0.00051 0.00068 -0.00582
Sr1 0.11439 -0.01710 0.01209
Ba1 -0.04373 0.00083 -0.00404
Hg1 0.00218 0.00140 0.03511
Pb1 -0.01521 0.00058 -0.01946

Sr1 moved by -0.00544 0.00000 0.01398
O1 -0.01827 -0.00001 0.00936
O2 -0.00774 0.00000 -0.00228
O3 0.00444 -0.00001 0.00573
O4 0.00588 0.00000 0.00946
Sr1 0.02968 0.00000 -0.08975
Ba1 -0.01369 0.00000 -0.00388
Hg1 -0.01001 0.00000 0.05824
Pb1 0.00972 0.00000 0.01310

Sr1 moved by 0.00544 0.00000 -0.01398
O1 0.01929 -0.00001 -0.00897
O2 0.00729 0.00000 -0.00328
O3 -0.00598 0.00000 -0.00435
O4 -0.00165 0.00000 -0.01253
Sr1 -0.03020 0.00000 0.08676
Ba1 0.01379 0.00000 0.00593
Hg1 0.00400 0.00000 -0.04855
Pb1 -0.00655 0.00000 -0.01503

Ba1 moved by 0.01446 -0.00397 -0.00007
O1 0.01068 -0.00062 -0.00293
O2 -0.00093 -0.00126 -0.00794
O3 0.03563 -0.00965 0.00093
O4 0.00998 -0.00071 -0.00050
Sr1 0.04336 -0.00083 0.00164
Ba1 -0.10806 0.01761 0.01314
Hg1 0.01081 -0.00089 0.03345
Pb1 -0.00147 -0.00368 -0.03780

Ba1 moved by -0.01446 0.00397 0.00007
O1 -0.00806 0.00065 0.00367
O2 -0.00107 0.00159 0.00292
O3 -0.03525 0.00856 -0.00011
O4 -0.00635 0.00074 -0.00335
Sr1 -0.04376 0.00072 -0.00389
Ba1 0.10666 -0.01688 -0.01098
Hg1 -0.01681 0.00096 -0.02408
Pb1 0.00464 0.00365 0.03580

Ba1 moved by -0.00544 0.00000 0.01398
O1 0.00118 -0.00001 0.00516
O2 0.00286 0.00000 0.00231
O3 -0.02826 -0.00001 0.00854
O4 0.00486 0.00000 -0.00112
Sr1 -0.01207 0.00000 -0.00551
Ba1 0.05092 0.00000 -0.07934
Hg1 0.00277 0.00000 0.00757
Pb1 -0.02226 0.00000 0.06237

Ba1 moved by 0.00544 0.00000 -0.01398
O1 0.00094 -0.00001 -0.00494
O2 -0.00407 0.00000 -0.00724
O3 0.02805 -0.00001 -0.00716
O4 -0.00094 0.00000 -0.00419
Sr1 0.01134 0.00000 0.00272
Ba1 -0.05243 0.00000 0.08250
Hg1 -0.00867 0.00000 0.00230
Pb1 0.02577 0.00000 -0.06401

Hg1 moved by 0.01446 -0.00397 -0.00007
O1 0.02546 -0.00569 0.02810
O2 0.02877 -0.00629 0.02971
O3 -0.00553 -0.00031 -0.00090
O4 -0.00486 0.00048 0.00016
Sr1 -0.00532 -0.00139 -0.01075
Ba1 0.01367 -0.00096 0.01231
Hg1 -0.06934 0.01473 -0.06085
Pb1 0.01713 -0.00058 0.00221

Hg1 moved by -0.01446 0.00397 0.00007
O1 -0.02300 0.00552 -0.02786
O2 -0.03034 0.00643 -0.03477
O3 0.00433 0.00030 0.00250
O4 0.00866 -0.00047 -0.00376
Sr1 0.00482 0.00140 0.00820
Ba1 -0.01378 0.00089 -0.01018
Hg1 0.06319 -0.01468 0.07008
Pb1 -0.01388 0.00061 -0.00421

Hg1 moved by -0.00544 0.00000 0.01398
O1 0.01882 -0.00001 0.21851
O2 0.02269 0.00000 0.20740
O3 0.00214 -0.00001 0.00227
O4 0.00550 0.00000 0.00158
Sr1 -0.02738 0.00000 0.04424
Ba1 0.02256 0.00000 0.01016
Hg1 -0.04380 0.00000 -0.47592
Pb1 -0.00052 0.00000 -0.00824

Hg1 moved by 0.00544 0.00000 -0.01398
O1 -0.02050 -0.00001 -0.23453
O2 -0.02009 0.00000 -0.19846
O3 -0.00327 0.00000 -0.00049
O4 -0.00167 0.00000 -0.00531
Sr1 0.02692 0.00000 -0.04686
Ba1 -0.02273 0.00000 -0.00829
Hg1 0.03747 0.00000 0.48766
Pb1 0.00387 0.00000 0.00627

Pb1 moved by 0.01446 -0.00397 -0.00007
O1 -0.00527 0.00019 -0.00027
O2 0.00024 -0.00019 -0.00451
O3 0.01311 -0.00269 0.00232
O4 0.07425 -0.00817 -0.01849
Sr1 0.01658 -0.00058 0.01353
Ba1 -0.00303 -0.00364 -0.02542
Hg1 0.01261 -0.00061 0.00874
Pb1 -0.10849 0.01568 0.02409

Pb1 moved by -0.01446 0.00397 0.00007
O1 0.00718 -0.00022 0.00015
O2 -0.00140 0.00020 -0.00070
O3 -0.01422 0.00275 -0.00146
O4 -0.07244 0.01006 0.01520
Sr1 -0.01706 0.00063 -0.01627
Ba1 0.00299 0.00368 0.02721
Hg1 -0.01842 0.00057 0.00114
Pb1 0.11336 -0.01768 -0.02530

Pb1 moved by -0.00544 0.00000 0.01398
O1 0.00804 -0.00001 -0.00854
O2 -0.00132 0.00000 -0.00951
O3 -0.00121 0.00000 0.15844
O4 -0.04246 0.00000 0.03708
Sr1 0.01155 0.00000 0.01430
Ba1 -0.03428 0.00000 0.06016
Hg1 -0.00577 0.00000 -0.00272
Pb1 0.06545 0.00000 -0.24923

Pb1 moved by 0.00544 0.00000 -0.01398
O1 -0.00631 -0.00001 0.00830
O2 0.00034 0.00000 0.00465
O3 0.00138 -0.00001 -0.14510
O4 0.04610 0.00000 -0.04094
Sr1 -0.01182 0.00000 -0.01659
Ba1 0.03401 0.00000 -0.05833
Hg1 -0.00023 0.00000 0.01223
Pb1 -0.06347 0.00000 0.23577
```

## The modes' shifts

Each relaxed mode's eigenvector was applied to the two cells' dynamical matrices, which gives its frequency in each to first order and keeps the modes paired. The bulk modulus from the two cells is 0.9904/0.02400 = 41.3 GPa. For the highest mode the slope is (605.64 − 607.30)/0.9904 = -1.68 cm⁻¹ per GPa, and its Grüneisen parameter, the modulus times the slope over the frequency, is 41.3 × -1.68/606.7 = -0.11. An error bar is half the difference between the slopes from squeezing and from stretching, so it holds both the noise and the curvature.

| cm⁻¹ | Symmetry | Squeezed | Stretched | Slope (cm⁻¹ per GPa) | Grüneisen parameter | Kinetic energy and motion |
| --- | --- | --- | --- | --- | --- | --- |
| 44.29 | A′ | 44.53 | 44.18 | 0.36 ± 0.12 | 0.33 | Hg 42%, Pb 28%, Ba 16% |
| 53.39 | A″ | 54.06 | 52.77 | 1.30 ± 0.03 | 1.01 | Hg 45%, Pb 39% |
| 65.65 | A′ | 66.91 | 64.53 | 2.40 ± 0.09 | 1.51 | Pb 53%, Ba 21%, Hg 19% |
| 87.10 | A″ | 88.03 | 86.20 | 1.84 ± 0.02 | 0.87 | Ba 66%, Pb 27% |
| 87.56 | A′ | 88.27 | 86.91 | 1.37 ± 0.02 | 0.65 | Hg 43%, Ba 27%, Sr 21% |
| 99.34 | A″ | 100.48 | 98.23 | 2.27 ± 0.02 | 0.94 | Sr 73%, Hg 18% |
| 122.95 | A′ | 126.35 | 119.61 | 6.80 ± 0.12 | 2.28 | Ba 52%, Pb 26% |
| 152.80 | A′ | 153.98 | 151.65 | 2.35 ± 0.03 | 0.64 | Sr 60%, Hg 20% |
| 174.06 | A′ | 175.24 | 172.77 | 2.49 ± 0.18 | 0.59 | Sr 56%, Ba 29% |
| 222.43 | A″ | 228.25 | 216.83 | 11.53 ± 0.07 | 2.14 | O 98% |
| 233.79 | A′ | 236.27 | 231.33 | 4.98 ± 0.10 | 0.88 | O 90% |
| 237.42 | A″ | 237.70 | 237.08 | 0.62 ± 0.08 | 0.11 | O 92% |
| 259.40 | A′ | 260.82 | 258.03 | 2.81 ± 0.02 | 0.45 | O 89% |
| 265.67 | A′ | 269.96 | 261.56 | 8.49 ± 0.05 | 1.32 | O 94% |
| 278.98 | A″ | 280.97 | 277.14 | 3.87 ± 0.05 | 0.57 | O 92% |
| 282.90 | A″ | 282.22 | 283.61 | -1.41 ± 0.07 | -0.21 | O 97% |
| 332.29 | A′ | 332.37 | 332.12 | 0.26 ± 0.10 | 0.03 | O 94% |
| 371.30 | A′ | 372.45 | 370.25 | 2.22 ± 0.06 | 0.25 | O 97% |
| 513.31 | A′ | 513.23 | 512.98 | 0.26 ± 0.44 | 0.02 | O 95% |
| 564.93 | A′ | 565.61 | 563.79 | 1.84 ± 0.52 | 0.13 | O 95%; stretches Hg–O |
| 606.70 | A′ | 605.64 | 607.30 | -1.68 ± 0.43 | -0.11 | O 93%; stretches Hg–O |

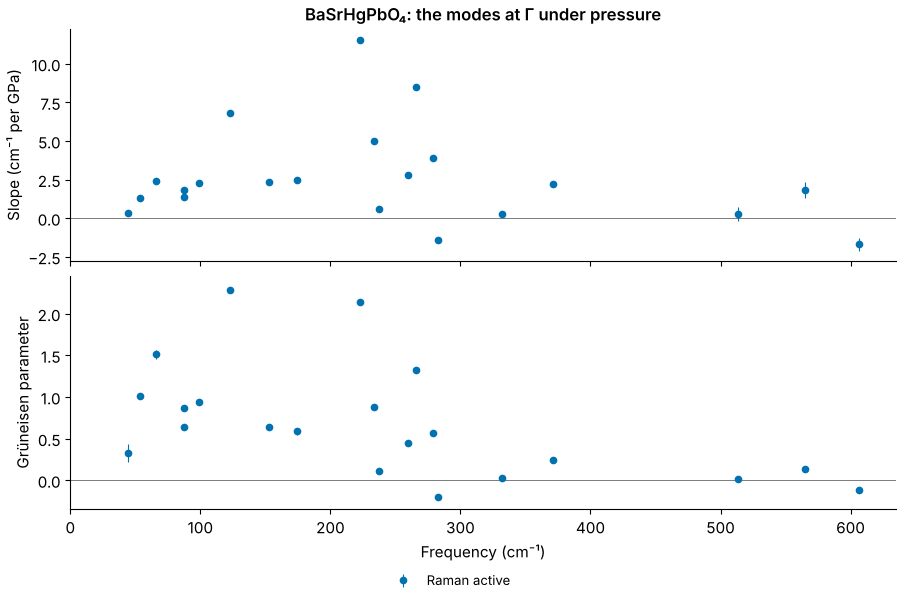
The slope with pressure (top) and the Grüneisen parameter (bottom) of each mode at Γ of polymorph F1 of BaSrHgPbO4. An error bar is half the difference between the slopes from squeezing and from stretching.

The error bars are numerical, and rounded up. They leave out the functional's own error, which is usually the larger, and all effects of temperature.

```
Our DFT code, r²SCAN+rVV10, the forces in the squeezed cell: 8 atoms (Cm at rest), 6×4×4 k-points, 500 eV, 13 s (median of 10 runs) on 16 CPU threads (Intel(R) Xeon(R) Processor @ 2.70GHz)
Our DFT code, r²SCAN+rVV10, the forces in the squeezed cell: 8 atoms (Cm at rest), 6×4×4 k-points, 500 eV, 9 s (median of 8 runs) on 16 CPU threads (Intel(R) Xeon(R) Processor @ 2.30GHz)
Our DFT code, r²SCAN+rVV10, the forces in the squeezed cell: 8 atoms (Cm at rest), 6×4×4 k-points, 500 eV, 10 s (median of 4 runs) on 16 CPU threads (Intel(R) Xeon(R) Processor)
Our DFT code, r²SCAN+rVV10, the forces in the squeezed cell: 8 atoms (Cm at rest), 6×4×4 k-points, 500 eV, 18 s (median of 11 runs) on 16 CPU threads (Intel(R) Xeon(R) Processor @ 2.50GHz)
Our DFT code, r²SCAN+rVV10, the forces in the stretched cell: 8 atoms (Cm at rest), 6×4×4 k-points, 500 eV, 18 s (median of 11 runs) on 16 CPU threads (Intel(R) Xeon(R) Processor @ 2.50GHz)
Our DFT code, r²SCAN+rVV10, the forces in the stretched cell: 8 atoms (Cm at rest), 6×4×4 k-points, 500 eV, 13 s (median of 10 runs) on 16 CPU threads (Intel(R) Xeon(R) Processor @ 2.70GHz)
Our DFT code, r²SCAN+rVV10, the forces in the stretched cell: 8 atoms (Cm at rest), 6×4×4 k-points, 500 eV, 9 s (median of 8 runs) on 16 CPU threads (Intel(R) Xeon(R) Processor @ 2.30GHz)
Our DFT code, r²SCAN+rVV10, the forces in the stretched cell: 8 atoms (Cm at rest), 6×4×4 k-points, 500 eV, 10 s (median of 4 runs) on 16 CPU threads (Intel(R) Xeon(R) Processor)
```
